# The electronic properties of each polymorph of K2NaCa6Ta6Tl2CuO24

The nominal charges in K2NaCa6Ta6Tl2CuO24 are K +1, Na +1, Ca +2, Ta +5, Tl +1, Cu +1 and O -2. A search with a learned interatomic potential found its low states, of which a few were chosen to stand for the rest. The states were relaxed in DFT (VASP 6.6.1, r²SCAN+rVV10, PAW, a cutoff of 600 eV, no spin-orbit coupling and no U), keeping their symmetry. They were picked by the potential's energies, as the lowest states of the close polymorphs and of some unlike ones, with samples of the orderings, so some low states are left out. The relaxations used a coarser k-mesh than the final energies and bands. A structure is given by its space group, its conventional cell in Å and degrees, and one atom of each site, with its Wyckoff position and fractional coordinates. Wave vectors and meshes refer to the primitive cell that was calculated, which isn't always the one printed. An atom's neighbours are those within 1.2 times the distance of its nearest, with each distance scaled by the two atoms' covalent radii, and any within the sum of those radii.

The states, with their space group (at a looser tolerance than in the listed structures), their energy in meV per atom above the lowest in DFT and in the learned potential, their volume in Å³/atom, and their r²SCAN+rVV10 gap in eV:
S98 (an ordered state), P1: 0.0, +8.5, 13.43, 1.56 (2.88 in the hybrid)
S2 (an ordered state), Cm: +9.1, +0.9, 15.82, 3.39 (4.87 in the hybrid)
F1-1 (one ordering of polymorph F1), Cm: +9.3, 0.0, 15.83, 3.25 (5.00 in the hybrid)
S5 (an ordered state), P1: +9.6, +1.4, 15.82, 3.34 (4.82 in the hybrid)
F2-1 (one ordering of polymorph F2), Cm: +9.6, +1.2, 15.89, 2.16 (3.45 in the hybrid)
F3-1 (an ordered state of polymorph F2), Cm: +9.6, +1.2, 15.89, 2.16 (3.45 in the hybrid)
F2-4 (an ordered state of polymorph F3), P1: +10.7, +2.3, 15.84, 2.32 (3.67 in the hybrid)
F3-4 (an ordering of polymorph F3), Cm: +10.7, +2.3, 15.81, 2.31 (3.66 in the hybrid)
S7 (an ordered state of polymorph S5), P1: +10.8, +2.3, 15.79, 3.38 (4.90 in the hybrid)
F1-19 (an ordering of polymorph F1), Cm: +10.8, +2.3, 15.80, 3.40 (4.93 in the hybrid)
S20 (an ordered state of polymorph S26), Cm: +11.8, +4.0, 15.86, 3.27 (4.74 in the hybrid)
S26 (an ordered state), Cm: +12.3, +4.2, 15.85, 3.28 (4.77 in the hybrid)
S18 (an ordered state), P1: +12.7, +3.4, 15.65, 3.05 (4.50 in the hybrid)
F1-36 (an ordering of polymorph F1), Cm: +12.9, +3.3, 15.74, 3.13 (4.58 in the hybrid)
S19 (an ordered state), P1: +13.0, +3.9, 15.50, 3.43 (5.09 in the hybrid)
F1-73 (an ordering of polymorph F1), Cm: +15.0, +7.4, 15.63, 3.43 (4.91 in the hybrid)
F3-22 (an ordering of polymorph F3), Cm: +17.1, +8.7, 15.72, 3.09 (4.88 in the hybrid)
F1-SQS (a special quasirandom structure of polymorph F1), P1: +18.2, +9.4, 15.51, 3.13 (4.79 in the hybrid)
F2-29 (an ordering of polymorph F2), Cm: +18.2, +10.0, 15.88, 1.90 (3.17 in the hybrid)
S804 (an ordered state), P1: +30.2, +31.2, 14.08, 1.47 (3.01 in the hybrid)
The hybrid's share of exact exchange is 1/ε∞. For F1-1, S2, F1-SQS, S804, F1-36, F1-73, F1-19, F2-1, F2-29, F3-1, S5, S7, F2-4, F3-4, F3-22, S19, S20, S26 and S18 it was taken from another low structure's ε∞. Any other ordering takes its framework's.

The polymorphs in DFT, with the static energy of the lowest state calculated for each, in meV per atom above the lowest of all and then against the competing mixture:
S98: 0.0, +50.9
S2: +9.1, +60.0
F1: +9.3, +60.2
S5: +9.6, +60.5
F2: +9.6, +60.5
F3: +10.7, +61.6
S26: +11.8, +62.8
S18: +12.7, +63.6
S19: +13.0, +63.9
S804: +30.2, +81.2
In static DFT K2NaCa6Ta6Tl2CuO24 lies 50.9 meV/atom above KTaO3, NaTaO3, Ca4Ta2O9, Tl2O and Cu2O, which are DFT's lowest mixture of the solids that the potential put in a mixture at any temperature. With the potential's free energies shifted by DFT, the lowest polymorph with DFT and its free energy above the products in meV per atom are S98 at +52.4 at 100 K, S98 at +53.1 at 300 K, S98 at +53.9 at 450 K, S98 at +54.7 at 600 K and S98 at +56.6 at 900 K. On that basis, at 100, 300, 450 and 600 K K2NaCa6Ta6Tl2CuO24 is unstable, and would split into Ca4Ta2O9, Cu2O, KTaO3, NaTaO3 and Tl2O; at 900 K it is unstable, and would split into Ca4Ta2O9, Cu2O, K5Na3Ta8O24, KTaO3 and Tl2O.

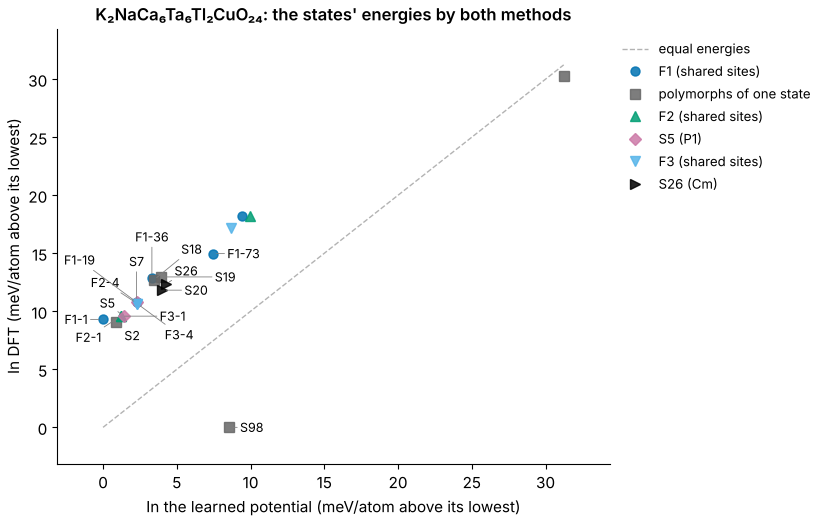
The static energies of the 20 states relaxed in r²SCAN+rVV10 against the learned potential's, by polymorph. DFT puts S98 lowest, and the potential's lowest of these, F1-1, 9.3 meV/atom above it. After a common shift the two differ by 4.2 meV/atom, as a root mean square.

## Each polymorph's properties

Each polymorph has its own properties, averaged over its own orderings and no others. An ordering's share is the potential's, for all the orderings that it stands for, times the Boltzmann factor of what DFT changes in the energy of its cell. Where one ordering's DFT energy is rough, its polymorph keeps the potential's shares, and DFT moves no weight. An error of 1 meV per atom in a large cell is several kT, so DFT's shares can fall on one ordering by chance, and the average under the potential's own shares follows in brackets. The spread is that over the orderings. The polymorphs' properties are for static structures, with no thermal expansion and no shift of the gap by vibrations.

Polymorph S98, which is taken as one ordered structure:
volume: 13.43 Å³/atom
r²SCAN+rVV10 gap: 1.559 eV
r²SCAN+rVV10 direct gap: 1.780 eV
gap in the hybrid: 2.877 eV
mean inverse hole mass: 0.14 per electron mass
mean inverse electron mass: 1.35 per electron mass
framework's ε∞: 4.44

Polymorph S2, which is taken as one ordered structure:
volume: 15.82 Å³/atom
r²SCAN+rVV10 gap: 3.391 eV
r²SCAN+rVV10 direct gap: 3.395 eV
gap in the hybrid: 4.872 eV
mean inverse hole mass: 0.08 per electron mass
mean inverse electron mass: 0.34 per electron mass

Polymorph F1 at 100 K: F1-1 100%. That is 1.0 effective orderings, and DFT moved 0.3% of the weight.
volume: 15.83 Å³/atom, spread 0.00 (15.83)
r²SCAN+rVV10 gap: 3.249 eV, spread 0.009 (3.249)
r²SCAN+rVV10 direct gap: 3.266 eV, spread 0.009 (3.265)
gap in the hybrid: 5.003 eV, spread 0.004 (5.004)
mean inverse hole mass: 0.07 per electron mass, spread 0.00 (0.07)
mean inverse electron mass: 0.31 per electron mass, spread 0.00 (0.31)

Polymorph F1 at 200 K: F1-1 92%, F1-19 7.7%. That is 1.2 effective orderings, and DFT moved 6.6% of the weight.
volume: 15.83 Å³/atom, spread 0.01 (15.83)
r²SCAN+rVV10 gap: 3.260 eV, spread 0.039 (3.251)
r²SCAN+rVV10 direct gap: 3.277 eV, spread 0.041 (3.267)
gap in the hybrid: 4.998 eV, spread 0.021 (5.003)
mean inverse hole mass: 0.08 per electron mass, spread 0.02 (0.07)
mean inverse electron mass: 0.31 per electron mass, spread 0.01 (0.31)

Polymorph F1 at 300 K: F1-1 80%, F1-19 19%. That is 1.5 effective orderings, and DFT moved 13% of the weight.
volume: 15.82 Å³/atom, spread 0.02 (15.83)
r²SCAN+rVV10 gap: 3.276 eV, spread 0.059 (3.256)
r²SCAN+rVV10 direct gap: 3.294 eV, spread 0.062 (3.273)
gap in the hybrid: 4.988 eV, spread 0.043 (4.995)
mean inverse hole mass: 0.09 per electron mass, spread 0.03 (0.08)
mean inverse electron mass: 0.31 per electron mass, spread 0.02 (0.31)

Polymorph F1 at 450 K: F1-1 66%, F1-19 30%, F1-36 3.2%, F1-73 1.3%. That is 1.9 effective orderings, and DFT moved 16% of the weight.
volume: 15.81 Å³/atom, spread 0.03 (15.82)
r²SCAN+rVV10 gap: 3.291 eV, spread 0.074 (3.265)
r²SCAN+rVV10 direct gap: 3.309 eV, spread 0.078 (3.282)
gap in the hybrid: 4.968 eV, spread 0.078 (4.971)
mean inverse hole mass: 0.10 per electron mass, spread 0.04 (0.09)
mean inverse electron mass: 0.32 per electron mass, spread 0.05 (0.32)

Polymorph F1 at 600 K: F1-1 55%, F1-19 34%, F1-36 6.7%, F1-73 3.9%. That is 2.3 effective orderings, and DFT moved 15% of the weight.
volume: 15.80 Å³/atom, spread 0.04 (15.81)
r²SCAN+rVV10 gap: 3.299 eV, spread 0.085 (3.271)
r²SCAN+rVV10 direct gap: 3.316 eV, spread 0.090 (3.287)
gap in the hybrid: 4.948 eV, spread 0.104 (4.944)
mean inverse hole mass: 0.10 per electron mass, spread 0.04 (0.09)
mean inverse electron mass: 0.33 per electron mass, spread 0.07 (0.34)

Polymorph F1 at 750 K: F1-1 47%, F1-19 35%, F1-36 10%, F1-73 7.4%. That is 2.8 effective orderings, and DFT moved 15% of the weight.
volume: 15.79 Å³/atom, spread 0.05 (15.80)
r²SCAN+rVV10 gap: 3.303 eV, spread 0.093 (3.274)
r²SCAN+rVV10 direct gap: 3.320 eV, spread 0.098 (3.290)
gap in the hybrid: 4.930 eV, spread 0.121 (4.922)
mean inverse hole mass: 0.11 per electron mass, spread 0.04 (0.10)
mean inverse electron mass: 0.33 per electron mass, spread 0.08 (0.35)

Polymorph F1 at 900 K: F1-1 41%, F1-19 35%, F1-36 13%, F1-73 11%. That is 3.1 effective orderings, and DFT moved 14% of the weight.
volume: 15.78 Å³/atom, spread 0.06 (15.79)
r²SCAN+rVV10 gap: 3.306 eV, spread 0.099 (3.278)
r²SCAN+rVV10 direct gap: 3.323 eV, spread 0.105 (3.293)
gap in the hybrid: 4.915 eV, spread 0.132 (4.905)
mean inverse hole mass: 0.11 per electron mass, spread 0.04 (0.10)
mean inverse electron mass: 0.34 per electron mass, spread 0.09 (0.36)

Polymorph F1 at 1050 K: F1-1 37%, F1-19 34%, F1-73 15%, F1-36 15%. That is 3.4 effective orderings, and DFT moved 13% of the weight.
volume: 15.78 Å³/atom, spread 0.07 (15.79)
r²SCAN+rVV10 gap: 3.309 eV, spread 0.104 (3.281)
r²SCAN+rVV10 direct gap: 3.325 eV, spread 0.110 (3.296)
gap in the hybrid: 4.904 eV, spread 0.139 (4.892)
mean inverse hole mass: 0.11 per electron mass, spread 0.03 (0.10)
mean inverse electron mass: 0.35 per electron mass, spread 0.10 (0.36)

Polymorph F1 at 1200 K: F1-1 33%, F1-19 32%, F1-73 18%, F1-36 16%. That is 3.6 effective orderings, and DFT moved 12% of the weight.
volume: 15.77 Å³/atom, spread 0.07 (15.78)
r²SCAN+rVV10 gap: 3.312 eV, spread 0.107 (3.285)
r²SCAN+rVV10 direct gap: 3.328 eV, spread 0.113 (3.299)
gap in the hybrid: 4.896 eV, spread 0.143 (4.883)
mean inverse hole mass: 0.11 per electron mass, spread 0.03 (0.10)
mean inverse electron mass: 0.35 per electron mass, spread 0.10 (0.37)

Polymorph F1 at 1500 K: F1-19 30%, F1-1 28%, F1-73 25%, F1-36 18%. That is 3.9 effective orderings, and DFT moved 11% of the weight.
volume: 15.75 Å³/atom, spread 0.08 (15.77)
r²SCAN+rVV10 gap: 3.317 eV, spread 0.112 (3.292)
r²SCAN+rVV10 direct gap: 3.332 eV, spread 0.118 (3.306)
gap in the hybrid: 4.884 eV, spread 0.146 (4.871)
mean inverse hole mass: 0.11 per electron mass, spread 0.03 (0.11)
mean inverse electron mass: 0.36 per electron mass, spread 0.11 (0.37)

Polymorph F1 at 1800 K: F1-73 30%, F1-19 27%, F1-1 24%, F1-36 19%. That is 3.9 effective orderings, and DFT moved 9.4% of the weight.
volume: 15.74 Å³/atom, spread 0.08 (15.76)
r²SCAN+rVV10 gap: 3.322 eV, spread 0.115 (3.300)
r²SCAN+rVV10 direct gap: 3.337 eV, spread 0.121 (3.313)
gap in the hybrid: 4.878 eV, spread 0.147 (4.864)
mean inverse hole mass: 0.11 per electron mass, spread 0.03 (0.11)
mean inverse electron mass: 0.37 per electron mass, spread 0.11 (0.38)

Polymorph S5 at 100 K, from its state S5 alone, its lowest in free energy:
volume: 15.82 Å³/atom
r²SCAN+rVV10 gap: 3.343 eV
r²SCAN+rVV10 direct gap: 3.381 eV
gap in the hybrid: 4.818 eV
mean inverse hole mass: 0.13 per electron mass
mean inverse electron mass: 0.37 per electron mass

Polymorph S5 at 200 K, from its state S5 alone, its lowest in free energy:
volume: 15.82 Å³/atom
r²SCAN+rVV10 gap: 3.343 eV
r²SCAN+rVV10 direct gap: 3.381 eV
gap in the hybrid: 4.818 eV
mean inverse hole mass: 0.13 per electron mass
mean inverse electron mass: 0.37 per electron mass

Polymorph S5 at 300 K, from its state S5 alone, its lowest in free energy:
volume: 15.82 Å³/atom
r²SCAN+rVV10 gap: 3.343 eV
r²SCAN+rVV10 direct gap: 3.381 eV
gap in the hybrid: 4.818 eV
mean inverse hole mass: 0.13 per electron mass
mean inverse electron mass: 0.37 per electron mass

Polymorph S5 at 450 K, from its state S5 alone, its lowest in free energy:
volume: 15.82 Å³/atom
r²SCAN+rVV10 gap: 3.343 eV
r²SCAN+rVV10 direct gap: 3.381 eV
gap in the hybrid: 4.818 eV
mean inverse hole mass: 0.13 per electron mass
mean inverse electron mass: 0.37 per electron mass

Polymorph S5 at 600 K, from its state S5 alone, its lowest in free energy:
volume: 15.82 Å³/atom
r²SCAN+rVV10 gap: 3.343 eV
r²SCAN+rVV10 direct gap: 3.381 eV
gap in the hybrid: 4.818 eV
mean inverse hole mass: 0.13 per electron mass
mean inverse electron mass: 0.37 per electron mass

Polymorph S5 at 750 K, from its state S7 alone, its lowest in free energy:
volume: 15.79 Å³/atom
r²SCAN+rVV10 gap: 3.377 eV
r²SCAN+rVV10 direct gap: 3.421 eV
gap in the hybrid: 4.900 eV
mean inverse hole mass: 0.09 per electron mass
mean inverse electron mass: 0.29 per electron mass

Polymorph S5 at 900 K, from its state S7 alone, its lowest in free energy:
volume: 15.79 Å³/atom
r²SCAN+rVV10 gap: 3.377 eV
r²SCAN+rVV10 direct gap: 3.421 eV
gap in the hybrid: 4.900 eV
mean inverse hole mass: 0.09 per electron mass
mean inverse electron mass: 0.29 per electron mass

Polymorph S5 at 1050 K, from its state S7 alone, its lowest in free energy:
volume: 15.79 Å³/atom
r²SCAN+rVV10 gap: 3.377 eV
r²SCAN+rVV10 direct gap: 3.421 eV
gap in the hybrid: 4.900 eV
mean inverse hole mass: 0.09 per electron mass
mean inverse electron mass: 0.29 per electron mass

Polymorph S5 at 1200 K, from its state S7 alone, its lowest in free energy:
volume: 15.79 Å³/atom
r²SCAN+rVV10 gap: 3.377 eV
r²SCAN+rVV10 direct gap: 3.421 eV
gap in the hybrid: 4.900 eV
mean inverse hole mass: 0.09 per electron mass
mean inverse electron mass: 0.29 per electron mass

Polymorph S5 at 1500 K, from its state S7 alone, its lowest in free energy:
volume: 15.79 Å³/atom
r²SCAN+rVV10 gap: 3.377 eV
r²SCAN+rVV10 direct gap: 3.421 eV
gap in the hybrid: 4.900 eV
mean inverse hole mass: 0.09 per electron mass
mean inverse electron mass: 0.29 per electron mass

Polymorph S5 at 1800 K, from its state S7 alone, its lowest in free energy:
volume: 15.79 Å³/atom
r²SCAN+rVV10 gap: 3.377 eV
r²SCAN+rVV10 direct gap: 3.421 eV
gap in the hybrid: 4.900 eV
mean inverse hole mass: 0.09 per electron mass
mean inverse electron mass: 0.29 per electron mass

Polymorph F2 at 100 K: F2-1 100%. That is 1.0 effective orderings, and the weights are the potential's.
volume: 15.89 Å³/atom
r²SCAN+rVV10 gap: 2.155 eV
r²SCAN+rVV10 direct gap: 2.526 eV
gap in the hybrid: 3.445 eV
mean inverse hole mass: 0.26 per electron mass
mean inverse electron mass: 1.27 per electron mass

Polymorph F2 at 200 K: F2-1 100%. That is 1.0 effective orderings, and the weights are the potential's.
volume: 15.89 Å³/atom
r²SCAN+rVV10 gap: 2.155 eV, spread 0.001 (2.155)
r²SCAN+rVV10 direct gap: 2.526 eV, spread 0.001 (2.526)
gap in the hybrid: 3.445 eV, spread 0.001 (3.445)
mean inverse hole mass: 0.26 per electron mass
mean inverse electron mass: 1.27 per electron mass, spread 0.00 (1.27)

Polymorph F2 at 300 K: F2-1 100%. That is 1.0 effective orderings, and DFT moved under 0.05% of the weight.
volume: 15.89 Å³/atom, spread 0.00 (15.89)
r²SCAN+rVV10 gap: 2.155 eV, spread 0.005 (2.155)
r²SCAN+rVV10 direct gap: 2.526 eV, spread 0.006 (2.526)
gap in the hybrid: 3.445 eV, spread 0.005 (3.445)
mean inverse hole mass: 0.26 per electron mass, spread 0.00 (0.26)
mean inverse electron mass: 1.27 per electron mass, spread 0.00 (1.27)

Polymorph F2 at 450 K: F2-1 99%. That is 1.0 effective orderings, and DFT moved 0.1% of the weight.
volume: 15.89 Å³/atom, spread 0.00 (15.89)
r²SCAN+rVV10 gap: 2.154 eV, spread 0.018 (2.154)
r²SCAN+rVV10 direct gap: 2.524 eV, spread 0.025 (2.525)
gap in the hybrid: 3.444 eV, spread 0.020 (3.444)
mean inverse hole mass: 0.26 per electron mass, spread 0.00 (0.26)
mean inverse electron mass: 1.27 per electron mass, spread 0.01 (1.27)

Polymorph F2 at 600 K, from its state F3-1 alone, its lowest in free energy:
volume: 15.89 Å³/atom
r²SCAN+rVV10 gap: 2.156 eV
r²SCAN+rVV10 direct gap: 2.529 eV
gap in the hybrid: 3.446 eV
mean inverse hole mass: 0.26 per electron mass
mean inverse electron mass: 1.27 per electron mass

Polymorph F2 at 750 K, from its state F3-1 alone, its lowest in free energy:
volume: 15.89 Å³/atom
r²SCAN+rVV10 gap: 2.156 eV
r²SCAN+rVV10 direct gap: 2.529 eV
gap in the hybrid: 3.446 eV
mean inverse hole mass: 0.26 per electron mass
mean inverse electron mass: 1.27 per electron mass

Polymorph F2 at 900 K, from its state F3-1 alone, its lowest in free energy:
volume: 15.89 Å³/atom
r²SCAN+rVV10 gap: 2.156 eV
r²SCAN+rVV10 direct gap: 2.529 eV
gap in the hybrid: 3.446 eV
mean inverse hole mass: 0.26 per electron mass
mean inverse electron mass: 1.27 per electron mass

Polymorph F2 at 1050 K, from its state F3-1 alone, its lowest in free energy:
volume: 15.89 Å³/atom
r²SCAN+rVV10 gap: 2.156 eV
r²SCAN+rVV10 direct gap: 2.529 eV
gap in the hybrid: 3.446 eV
mean inverse hole mass: 0.26 per electron mass
mean inverse electron mass: 1.27 per electron mass

Polymorph F2 at 1200 K: F2-1 76%, F2-29 24%. That is 1.6 effective orderings, and DFT moved 0.9% of the weight.
volume: 15.89 Å³/atom, spread 0.01 (15.89)
r²SCAN+rVV10 gap: 2.093 eV, spread 0.110 (2.095)
r²SCAN+rVV10 direct gap: 2.443 eV, spread 0.146 (2.446)
gap in the hybrid: 3.378 eV, spread 0.119 (3.380)
mean inverse hole mass: 0.25 per electron mass, spread 0.01 (0.25)
mean inverse electron mass: 1.29 per electron mass, spread 0.03 (1.29)

Polymorph F2 at 1500 K: F2-1 61%, F2-29 39%. That is 1.9 effective orderings, and DFT moved 0.9% of the weight.
volume: 15.88 Å³/atom, spread 0.01 (15.89)
r²SCAN+rVV10 gap: 2.055 eV, spread 0.125 (2.058)
r²SCAN+rVV10 direct gap: 2.393 eV, spread 0.167 (2.396)
gap in the hybrid: 3.337 eV, spread 0.136 (3.339)
mean inverse hole mass: 0.25 per electron mass, spread 0.01 (0.25)
mean inverse electron mass: 1.30 per electron mass, spread 0.04 (1.30)

Polymorph F2 at 1800 K: F2-29 51%, F2-1 49%. That is 2.0 effective orderings, and DFT moved 0.8% of the weight.
volume: 15.88 Å³/atom, spread 0.01 (15.88)
r²SCAN+rVV10 gap: 2.023 eV, spread 0.128 (2.025)
r²SCAN+rVV10 direct gap: 2.351 eV, spread 0.171 (2.353)
gap in the hybrid: 3.302 eV, spread 0.140 (3.304)
mean inverse hole mass: 0.25 per electron mass, spread 0.01 (0.25)
mean inverse electron mass: 1.31 per electron mass, spread 0.04 (1.31)

Polymorph F3 at 100 K, from its state F2-4 alone, its lowest in free energy:
volume: 15.84 Å³/atom
r²SCAN+rVV10 gap: 2.322 eV
r²SCAN+rVV10 direct gap: 2.495 eV
gap in the hybrid: 3.672 eV
mean inverse hole mass: 0.27 per electron mass
mean inverse electron mass: 1.35 per electron mass

Polymorph F3 at 200 K, from its state F2-4 alone, its lowest in free energy:
volume: 15.84 Å³/atom
r²SCAN+rVV10 gap: 2.322 eV
r²SCAN+rVV10 direct gap: 2.495 eV
gap in the hybrid: 3.672 eV
mean inverse hole mass: 0.27 per electron mass
mean inverse electron mass: 1.35 per electron mass

Polymorph F3 at 300 K: F3-4 100%. That is 1.0 effective orderings, and DFT moved under 0.05% of the weight.
volume: 15.81 Å³/atom, spread 0.00 (15.81)
r²SCAN+rVV10 gap: 2.314 eV, spread 0.022 (2.314)
r²SCAN+rVV10 direct gap: 2.489 eV, spread 0.017 (2.489)
gap in the hybrid: 3.664 eV, spread 0.034 (3.664)
mean inverse hole mass: 0.27 per electron mass, spread 0.01 (0.27)
mean inverse electron mass: 1.34 per electron mass, spread 0.03 (1.34)

Polymorph F3 at 450 K: F3-4 99%, F3-22 1.0%. That is 1.0 effective orderings, and DFT moved 0.1% of the weight.
volume: 15.81 Å³/atom, spread 0.01 (15.81)
r²SCAN+rVV10 gap: 2.321 eV, spread 0.078 (2.322)
r²SCAN+rVV10 direct gap: 2.495 eV, spread 0.061 (2.495)
gap in the hybrid: 3.675 eV, spread 0.122 (3.676)
mean inverse hole mass: 0.27 per electron mass, spread 0.02 (0.27)
mean inverse electron mass: 1.33 per electron mass, spread 0.10 (1.33)

Polymorph F3 at 600 K: F3-4 96%, F3-22 3.7%. That is 1.1 effective orderings, and DFT moved 0.3% of the weight.
volume: 15.81 Å³/atom, spread 0.02 (15.81)
r²SCAN+rVV10 gap: 2.342 eV, spread 0.146 (2.345)
r²SCAN+rVV10 direct gap: 2.511 eV, spread 0.114 (2.513)
gap in the hybrid: 3.707 eV, spread 0.229 (3.711)
mean inverse hole mass: 0.26 per electron mass, spread 0.04 (0.26)
mean inverse electron mass: 1.30 per electron mass, spread 0.19 (1.30)

Polymorph F3 at 750 K: F3-4 92%, F3-22 8.1%. That is 1.2 effective orderings, and DFT moved 0.5% of the weight.
volume: 15.81 Å³/atom, spread 0.03 (15.81)
r²SCAN+rVV10 gap: 2.376 eV, spread 0.212 (2.380)
r²SCAN+rVV10 direct gap: 2.538 eV, spread 0.166 (2.541)
gap in the hybrid: 3.761 eV, spread 0.332 (3.767)
mean inverse hole mass: 0.25 per electron mass, spread 0.06 (0.25)
mean inverse electron mass: 1.26 per electron mass, spread 0.27 (1.25)

Polymorph F3 at 900 K: F3-4 86%, F3-22 14%. That is 1.3 effective orderings, and DFT moved 0.7% of the weight.
volume: 15.80 Å³/atom, spread 0.03 (15.80)
r²SCAN+rVV10 gap: 2.419 eV, spread 0.267 (2.425)
r²SCAN+rVV10 direct gap: 2.571 eV, spread 0.209 (2.575)
gap in the hybrid: 3.829 eV, spread 0.418 (3.837)
mean inverse hole mass: 0.24 per electron mass, spread 0.08 (0.24)
mean inverse electron mass: 1.20 per electron mass, spread 0.34 (1.20)

Polymorph F3 at 1050 K: F3-4 80%, F3-22 20%. That is 1.5 effective orderings, and DFT moved 0.8% of the weight.
volume: 15.79 Å³/atom, spread 0.04 (15.79)
r²SCAN+rVV10 gap: 2.467 eV, spread 0.310 (2.473)
r²SCAN+rVV10 direct gap: 2.609 eV, spread 0.242 (2.614)
gap in the hybrid: 3.904 eV, spread 0.485 (3.913)
mean inverse hole mass: 0.22 per electron mass, spread 0.09 (0.22)
mean inverse electron mass: 1.14 per electron mass, spread 0.40 (1.13)

Polymorph F3 at 1200 K: F3-4 74%, F3-22 26%. That is 1.6 effective orderings, and DFT moved 0.8% of the weight.
volume: 15.79 Å³/atom, spread 0.04 (15.79)
r²SCAN+rVV10 gap: 2.516 eV, spread 0.341 (2.522)
r²SCAN+rVV10 direct gap: 2.647 eV, spread 0.267 (2.652)
gap in the hybrid: 3.980 eV, spread 0.534 (3.990)
mean inverse hole mass: 0.21 per electron mass, spread 0.10 (0.21)
mean inverse electron mass: 1.08 per electron mass, spread 0.44 (1.07)

Polymorph F3 at 1500 K: F3-4 62%, F3-22 38%. That is 1.9 effective orderings, and DFT moved 0.8% of the weight.
volume: 15.78 Å³/atom, spread 0.05 (15.78)
r²SCAN+rVV10 gap: 2.606 eV, spread 0.377 (2.612)
r²SCAN+rVV10 direct gap: 2.717 eV, spread 0.295 (2.722)
gap in the hybrid: 4.121 eV, spread 0.590 (4.130)
mean inverse hole mass: 0.18 per electron mass, spread 0.11 (0.18)
mean inverse electron mass: 0.96 per electron mass, spread 0.48 (0.96)

Polymorph F3 at 1800 K: F3-4 53%, F3-22 47%. That is 2.0 effective orderings, and DFT moved 0.7% of the weight.
volume: 15.77 Å³/atom, spread 0.05 (15.77)
r²SCAN+rVV10 gap: 2.680 eV, spread 0.388 (2.686)
r²SCAN+rVV10 direct gap: 2.776 eV, spread 0.304 (2.780)
gap in the hybrid: 4.237 eV, spread 0.608 (4.246)
mean inverse hole mass: 0.16 per electron mass, spread 0.11 (0.16)
mean inverse electron mass: 0.87 per electron mass, spread 0.50 (0.86)

Polymorph S26 at 100 K, from its state S20 alone, its lowest in free energy:
volume: 15.86 Å³/atom
r²SCAN+rVV10 gap: 3.266 eV
r²SCAN+rVV10 direct gap: 3.266 eV
gap in the hybrid: 4.740 eV
mean inverse hole mass: 0.20 per electron mass
mean inverse electron mass: 0.18 per electron mass

Polymorph S26 at 200 K, from its state S20 alone, its lowest in free energy:
volume: 15.86 Å³/atom
r²SCAN+rVV10 gap: 3.266 eV
r²SCAN+rVV10 direct gap: 3.266 eV
gap in the hybrid: 4.740 eV
mean inverse hole mass: 0.20 per electron mass
mean inverse electron mass: 0.18 per electron mass

Polymorph S26 at 300 K, from its state S26 alone, its lowest in free energy:
volume: 15.85 Å³/atom
r²SCAN+rVV10 gap: 3.284 eV
r²SCAN+rVV10 direct gap: 3.284 eV
gap in the hybrid: 4.765 eV
mean inverse hole mass: 0.18 per electron mass
mean inverse electron mass: 0.21 per electron mass

Polymorph S26 at 450 K, from its state S26 alone, its lowest in free energy:
volume: 15.85 Å³/atom
r²SCAN+rVV10 gap: 3.284 eV
r²SCAN+rVV10 direct gap: 3.284 eV
gap in the hybrid: 4.765 eV
mean inverse hole mass: 0.18 per electron mass
mean inverse electron mass: 0.21 per electron mass

Polymorph S26 at 600 K, from its state S26 alone, its lowest in free energy:
volume: 15.85 Å³/atom
r²SCAN+rVV10 gap: 3.284 eV
r²SCAN+rVV10 direct gap: 3.284 eV
gap in the hybrid: 4.765 eV
mean inverse hole mass: 0.18 per electron mass
mean inverse electron mass: 0.21 per electron mass

Polymorph S26 at 750 K, from its state S26 alone, its lowest in free energy:
volume: 15.85 Å³/atom
r²SCAN+rVV10 gap: 3.284 eV
r²SCAN+rVV10 direct gap: 3.284 eV
gap in the hybrid: 4.765 eV
mean inverse hole mass: 0.18 per electron mass
mean inverse electron mass: 0.21 per electron mass

Polymorph S26 at 900 K, from its state S26 alone, its lowest in free energy:
volume: 15.85 Å³/atom
r²SCAN+rVV10 gap: 3.284 eV
r²SCAN+rVV10 direct gap: 3.284 eV
gap in the hybrid: 4.765 eV
mean inverse hole mass: 0.18 per electron mass
mean inverse electron mass: 0.21 per electron mass

Polymorph S26 at 1050 K, from its state S26 alone, its lowest in free energy:
volume: 15.85 Å³/atom
r²SCAN+rVV10 gap: 3.284 eV
r²SCAN+rVV10 direct gap: 3.284 eV
gap in the hybrid: 4.765 eV
mean inverse hole mass: 0.18 per electron mass
mean inverse electron mass: 0.21 per electron mass

Polymorph S26 at 1200 K, from its state S26 alone, its lowest in free energy:
volume: 15.85 Å³/atom
r²SCAN+rVV10 gap: 3.284 eV
r²SCAN+rVV10 direct gap: 3.284 eV
gap in the hybrid: 4.765 eV
mean inverse hole mass: 0.18 per electron mass
mean inverse electron mass: 0.21 per electron mass

Polymorph S26 at 1500 K, from its state S26 alone, its lowest in free energy:
volume: 15.85 Å³/atom
r²SCAN+rVV10 gap: 3.284 eV
r²SCAN+rVV10 direct gap: 3.284 eV
gap in the hybrid: 4.765 eV
mean inverse hole mass: 0.18 per electron mass
mean inverse electron mass: 0.21 per electron mass

Polymorph S26 at 1800 K, from its state S26 alone, its lowest in free energy:
volume: 15.85 Å³/atom
r²SCAN+rVV10 gap: 3.284 eV
r²SCAN+rVV10 direct gap: 3.284 eV
gap in the hybrid: 4.765 eV
mean inverse hole mass: 0.18 per electron mass
mean inverse electron mass: 0.21 per electron mass

Polymorph S18, which is taken as one ordered structure:
volume: 15.65 Å³/atom
r²SCAN+rVV10 gap: 3.046 eV
r²SCAN+rVV10 direct gap: 3.087 eV
gap in the hybrid: 4.495 eV
mean inverse hole mass: 0.10 per electron mass
mean inverse electron mass: 0.40 per electron mass

Polymorph S19, which is taken as one ordered structure:
volume: 15.50 Å³/atom
r²SCAN+rVV10 gap: 3.428 eV
r²SCAN+rVV10 direct gap: 3.437 eV
gap in the hybrid: 5.094 eV
mean inverse hole mass: 0.12 per electron mass
mean inverse electron mass: 0.17 per electron mass

Polymorph S804, which is taken as one ordered structure:
volume: 14.08 Å³/atom
r²SCAN+rVV10 gap: 1.468 eV
r²SCAN+rVV10 direct gap: 1.644 eV
gap in the hybrid: 3.006 eV
mean inverse hole mass: 0.22 per electron mass
mean inverse electron mass: 1.74 per electron mass

The average r²SCAN+rVV10 gap of polymorph F1 at 300 K, as each ordering's share times its value:
F1-1: 0.8047 × 3.249 = 2.6145
F1-19: 0.1875 × 3.396 = 0.6367
F1-36: 0.0064 × 3.133 = 0.0202
F1-73: 0.0014 × 3.435 = 0.0048
The sum is 3.2762 over shares of 1.0000, which gives 3.276 eV.

The average r²SCAN+rVV10 gap of polymorph F1 at 900 K, as each ordering's share times its value:
F1-1: 0.4148 × 3.249 = 1.3477
F1-19: 0.3472 × 3.396 = 1.1791
F1-36: 0.1264 × 3.133 = 0.3960
F1-73: 0.1116 × 3.435 = 0.3833
The sum is 3.3061 over shares of 1.0000, which gives 3.306 eV.

The average r²SCAN+rVV10 gap of polymorph F3 at 300 K, as each ordering's share times its value:
F3-4: 0.9992 × 2.313 = 2.3116
F3-22: 0.0008 × 3.091 = 0.0024
The sum is 2.3141 over shares of 1.0000, which gives 2.314 eV.

The average r²SCAN+rVV10 gap of polymorph F3 at 900 K, as each ordering's share times its value:
F3-4: 0.8638 × 2.313 = 1.9984
F3-22: 0.1362 × 3.091 = 0.4210
The sum is 2.4194 over shares of 1.0000, which gives 2.419 eV.

The mean density of states of polymorph F1 at 300 K, per eV and atom, every 0.2 eV from -8 eV, with each ordering's valence top or Fermi level at 0:
0.00 0.00 0.00 0.00 0.00 0.00 0.00 0.00 0.00 0.00 0.01 0.12 0.18 0.16 0.09 0.41 0.71 0.88 0.79 0.71 0.56 0.55 0.53 0.59 0.74 0.71 0.86 0.82 0.72 0.79 0.85 1.00 1.11 1.19 1.49 1.01 0.37 0.15 0.10 0.33 0.28 0.02 0.00 0.00 0.00 0.00 0.00 0.00 0.00 0.00 0.00 0.00 0.00 0.00 0.00 0.00 0.09 0.13 0.04 0.11 0.26 0.28 0.37 0.58 0.76 0.98 0.79 0.54 0.55 0.42 0.22 0.14 0.24 0.26 0.45 0.64 0.73 0.68 0.60 0.49 0.47

The mean density of states of polymorph F1 at 900 K, per eV and atom, every 0.2 eV from -8 eV, with each ordering's valence top or Fermi level at 0:
0.00 0.00 0.00 0.00 0.00 0.00 0.00 0.00 0.00 0.00 0.02 0.15 0.15 0.17 0.16 0.48 0.78 0.84 0.79 0.66 0.53 0.56 0.54 0.62 0.74 0.75 0.85 0.79 0.75 0.81 0.90 1.03 1.09 1.28 1.43 0.81 0.28 0.13 0.08 0.33 0.30 0.02 0.00 0.00 0.00 0.00 0.00 0.00 0.00 0.00 0.00 0.00 0.00 0.00 0.00 0.00 0.07 0.14 0.10 0.14 0.22 0.28 0.43 0.66 0.81 0.93 0.73 0.58 0.49 0.35 0.21 0.16 0.25 0.31 0.47 0.68 0.74 0.66 0.57 0.49 0.48

The mean density of states of polymorph F2 at 300 K, per eV and atom, every 0.2 eV from -8 eV, with each ordering's valence top or Fermi level at 0:
0.00 0.00 0.00 0.00 0.00 0.00 0.00 0.00 0.06 0.11 0.08 0.19 0.06 0.19 0.48 0.81 0.84 0.81 0.64 0.51 0.52 0.60 0.66 0.74 0.77 0.82 0.75 0.80 0.78 0.98 1.06 1.00 1.46 1.59 0.56 0.12 0.09 0.13 0.39 0.14 0.08 0.01 0.00 0.00 0.00 0.00 0.00 0.00 0.00 0.00 0.01 0.05 0.00 0.00 0.08 0.04 0.00 0.05 0.22 0.24 0.31 0.36 0.74 0.88 0.88 0.70 0.58 0.44 0.31 0.25 0.13 0.23 0.26 0.43 0.71 0.78 0.67 0.58 0.55

The mean density of states of polymorph F2 at 900 K, per eV and atom, every 0.2 eV from -8 eV, with each ordering's valence top or Fermi level at 0:
0.00 0.00 0.00 0.00 0.00 0.00 0.00 0.00 0.06 0.11 0.08 0.19 0.06 0.19 0.48 0.81 0.84 0.81 0.64 0.50 0.52 0.59 0.66 0.74 0.77 0.82 0.75 0.80 0.78 0.98 1.05 1.00 1.46 1.59 0.57 0.12 0.09 0.13 0.39 0.14 0.08 0.01 0.00 0.00 0.00 0.00 0.00 0.00 0.00 0.00 0.01 0.05 0.00 0.00 0.08 0.04 0.00 0.05 0.22 0.23 0.31 0.36 0.74 0.88 0.88 0.70 0.58 0.44 0.30 0.25 0.13 0.23 0.26 0.43 0.71 0.78 0.68 0.58 0.58

The mean density of states of polymorph F3 at 300 K, per eV and atom, every 0.2 eV from -8 eV, with each ordering's valence top or Fermi level at 0:
0.00 0.00 0.00 0.00 0.00 0.00 0.00 0.00 0.00 0.08 0.11 0.11 0.17 0.08 0.30 0.65 0.84 0.78 0.77 0.55 0.55 0.59 0.56 0.68 0.71 0.81 0.72 0.85 0.83 0.83 0.96 1.00 1.10 1.52 1.31 0.37 0.16 0.08 0.11 0.44 0.15 0.00 0.00 0.00 0.00 0.00 0.00 0.00 0.00 0.00 0.00 0.02 0.04 0.00 0.00 0.08 0.03 0.00 0.08 0.27 0.25 0.30 0.50 0.83 0.92 0.84 0.61 0.49 0.39 0.33 0.19 0.11 0.28 0.33 0.45 0.78 0.77 0.62 0.54

The mean density of states of polymorph F3 at 900 K, per eV and atom, every 0.2 eV from -8 eV, with each ordering's valence top or Fermi level at 0:
0.00 0.00 0.00 0.00 0.00 0.00 0.00 0.00 0.00 0.07 0.09 0.11 0.16 0.09 0.30 0.60 0.82 0.79 0.76 0.58 0.55 0.59 0.56 0.66 0.71 0.80 0.75 0.83 0.82 0.84 0.94 0.98 1.09 1.47 1.32 0.50 0.20 0.10 0.11 0.43 0.17 0.01 0.00 0.00 0.00 0.00 0.00 0.00 0.00 0.00 0.00 0.02 0.03 0.00 0.00 0.08 0.04 0.01 0.08 0.25 0.25 0.29 0.49 0.80 0.90 0.85 0.63 0.52 0.42 0.34 0.18 0.11 0.28 0.32 0.44 0.74 0.77 0.63 0.54

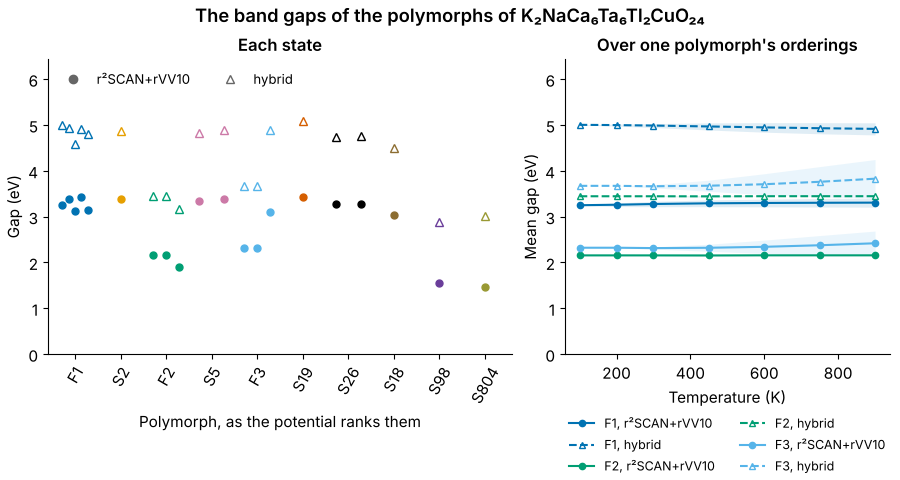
Left, the gaps of each polymorph's states that have DFT, with the hybrid's as triangles; in r²SCAN+rVV10 F1 has 3.13 to 3.43 eV, counting the cell that began quasirandom. Right, each polymorph with shared sites averaged over its own static orderings alone, with their spread shaded. In r²SCAN+rVV10 F1 has 3.28 eV at 300 K and 3.31 at 900 K; F2 has 2.15 eV at 300 K and 2.16 at 900 K; F3 has 2.31 eV at 300 K and 2.42 at 900 K. At some temperatures one state alone stands for F2.

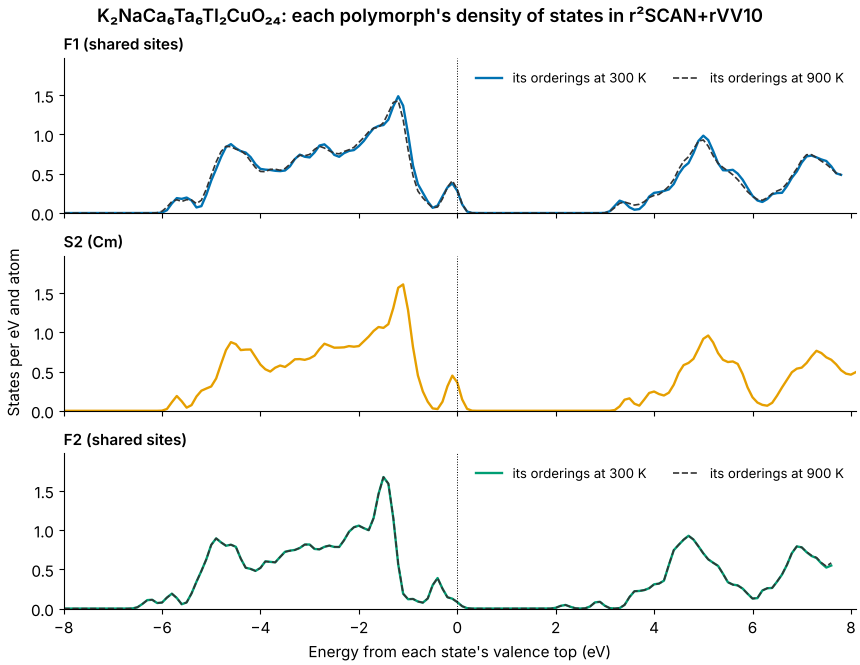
The density of states of F1, S2 and F2, the lowest 3 polymorphs in the potential at 300 K that have DFT. F1 and F2 are each averaged over its own static orderings, as weighted at 300 and 900 K. At some temperatures one state alone stands for F2. Each state's valence top is put at 0, and each is smeared by 0.1 eV.
